# Phonon polaritons: CeCr2AgO8, polymorph S1

The nominal charges in CeCr2AgO8 are Ce +3, Cr +6, Ag +1 and O -2.

The modes are from r²SCAN+rVV10 with a Hubbard U of 4.61 eV on Ce, and the response to a field from HSE06, in our DFT code. The log of the vibrations tells of the spins and the U.

Light and a polar vibration of the same frequency mix into a phonon polariton. Its wave vector is k = 2πν√ε(ν), where ε(ν) is ε∞ plus each mode's S/(ν₀² − ν²). The strengths S follow from the Born charges and the modes, and are printed in the log of the infrared spectrum.

With ε∞ of 4.602, 4.292 and 4.299 along x, y and z, and without damping, these give the following. A dash marks a negative permittivity, at which no wave travels. Only the diagonal is used, which is approximate in a crystal of this low symmetry.

| cm⁻¹ | ε xx | ε yy | ε zz | k/2π along x, y, z's fields (cm⁻¹) |
| --- | --- | --- | --- | --- |
| 15.4 | 12.27 | 10.37 | 10.66 | 54 50 50 |
| 30.4 | 12.54 | 10.59 | 11.07 | 108 99 101 |
| 45.4 | 13.22 | 11.09 | 12.75 | 165 151 162 |
| 60.4 | 13.16 | 11.37 | 8.04 | 219 204 171 |
| 75.4 | 25.38 | 18.33 | 16.01 | 380 323 302 |
| 90.4 | 14.35 | 13.22 | 11.28 | 342 329 304 |
| 105.4 | 59.48 | 23.01 | 25.40 | 813 506 531 |
| 120.4 | 16.64 | 17.92 | 15.85 | 491 510 479 |
| 135.4 | 3.24 | 251.52 | 144.27 | 244 2147 1626 |
| 150.4 | 41.44 | 0.03 | 39.96 | 968 27 951 |
| 165.4 | -19.76 | 6.56 | 1.80 | – 424 222 |
| 180.4 | 30.67 | 32.08 | 57.61 | 999 1022 1369 |
| 195.4 | -15.00 | -3.51 | -19.48 | – – – |
| 210.4 | 11.16 | 5.38 | -1.09 | 703 488 – |
| 225.4 | -27.82 | -14.87 | -13.18 | – – – |
| 240.4 | -9.24 | -1.07 | 0.27 | – – 125 |
| 255.4 | -0.28 | 2.00 | 1.84 | – 361 346 |
| 270.4 | 1.57 | 2.87 | 2.68 | 339 458 442 |
| 285.4 | 2.61 | 3.42 | 3.27 | 461 528 516 |
| 300.4 | 3.35 | 3.84 | 3.75 | 549 589 582 |
| 315.4 | 3.96 | 4.23 | 4.25 | 627 649 650 |
| 330.4 | 5.74 | 5.39 | 8.23 | 791 767 948 |
| 345.4 | 4.80 | 4.57 | 4.76 | 757 738 754 |
| 360.4 | 6.54 | 5.19 | 3.84 | 922 821 706 |
| 375.4 | 5.21 | 3.89 | 4.45 | 857 740 792 |
| 390.4 | 4.36 | 4.63 | 3.86 | 816 840 767 |
| 405.4 | 5.62 | 34.63 | 15.93 | 961 2386 1618 |
| 420.4 | 5.38 | 4.16 | 5.72 | 975 857 1006 |
| 435.4 | 6.45 | 4.66 | 9.50 | 1106 940 1342 |
| 450.4 | 7.15 | 4.54 | 1.03 | 1204 960 457 |
| 465.4 | 3.53 | 4.68 | 3.09 | 874 1007 818 |
| 480.4 | 4.66 | 4.83 | 3.82 | 1037 1056 939 |
| 495.4 | 5.04 | 4.95 | 4.16 | 1112 1102 1011 |
| 510.4 | 5.28 | 5.05 | 4.39 | 1173 1147 1069 |
| 525.4 | 5.47 | 5.14 | 4.55 | 1229 1191 1121 |
| 540.4 | 5.63 | 5.23 | 4.69 | 1283 1236 1170 |
| 555.4 | 5.78 | 5.32 | 4.81 | 1336 1281 1218 |
| 570.4 | 5.93 | 5.42 | 4.92 | 1389 1327 1265 |
| 585.4 | 6.08 | 5.51 | 5.03 | 1443 1374 1312 |
| 600.4 | 6.23 | 5.61 | 5.13 | 1499 1422 1360 |
| 615.4 | 6.39 | 5.72 | 5.23 | 1555 1471 1407 |
| 630.4 | 6.56 | 5.83 | 5.33 | 1614 1522 1456 |
| 645.4 | 6.74 | 5.96 | 5.44 | 1676 1575 1505 |
| 660.4 | 6.95 | 6.10 | 5.55 | 1741 1631 1556 |
| 675.4 | 7.18 | 6.26 | 5.68 | 1809 1690 1609 |
| 690.4 | 7.44 | 6.44 | 5.81 | 1884 1752 1665 |
| 705.4 | 7.76 | 6.65 | 5.96 | 1965 1819 1723 |
| 720.4 | 8.13 | 6.91 | 6.14 | 2054 1893 1785 |
| 735.4 | 8.60 | 7.22 | 6.34 | 2156 1976 1851 |
| 750.4 | 9.19 | 7.61 | 6.57 | 2275 2069 1924 |
| 765.4 | 9.99 | 8.11 | 6.87 | 2419 2180 2005 |
| 780.4 | 11.11 | 8.80 | 7.23 | 2602 2315 2099 |
| 795.4 | 12.86 | 9.82 | 7.72 | 2852 2492 2210 |
| 810.4 | 15.97 | 11.48 | 8.42 | 3238 2746 2351 |
| 825.4 | 23.32 | 14.87 | 9.57 | 3986 3182 2554 |
| 840.4 | 67.77 | 28.37 | 12.87 | 6918 4476 3015 |
| 855.4 | -29.06 | -16.54 | 5.05 | – – 1923 |
| 870.4 | -8.46 | -3.67 | 10.25 | – – 2787 |
| 885.4 | -0.84 | 11.60 | 21.00 | – 3016 4057 |
| 900.4 | 4.46 | -26.89 | 1.53 | 1901 – 1115 |
| 915.4 | 23.96 | 9.81 | 78.92 | 4481 2866 8132 |
| 930.4 | -27.41 | -7.27 | -19.27 | – – – |
| 945.4 | -6.19 | -2.33 | -6.46 | – – – |
| 960.4 | -2.55 | -0.52 | -2.89 | – – – |
| 975.4 | -2.77 | -2.21 | -1.29 | – – – |
| 990.4 | -0.34 | 0.51 | -0.12 | – 704 – |
| 1005.4 | 0.41 | 1.08 | 0.60 | 642 1047 776 |
| 1020.4 | 0.93 | 1.48 | 1.11 | 985 1242 1075 |
| 1035.4 | 1.33 | 1.78 | 1.50 | 1195 1383 1268 |
| 1050.4 | 1.65 | 2.03 | 1.80 | 1349 1495 1411 |
| 1065.4 | 1.91 | 2.23 | 2.05 | 1473 1590 1525 |
| 1080.4 | 2.13 | 2.39 | 2.25 | 1576 1672 1622 |
| 1095.4 | 2.31 | 2.54 | 2.42 | 1666 1745 1705 |
| 1110.4 | 2.47 | 2.66 | 2.57 | 1747 1811 1779 |
| 1125.4 | 2.62 | 2.77 | 2.69 | 1820 1873 1847 |
| 1140.4 | 2.74 | 2.86 | 2.80 | 1887 1930 1909 |
| 1155.4 | 2.85 | 2.95 | 2.90 | 1950 1984 1967 |
| 1170.4 | 2.95 | 3.03 | 2.98 | 2009 2036 2021 |
| 1185.4 | 3.04 | 3.09 | 3.06 | 2065 2085 2073 |
| 1200.4 | 3.12 | 3.16 | 3.13 | 2119 2133 2122 |
| 1215.4 | 3.19 | 3.21 | 3.19 | 2170 2178 2170 |
| 1230.4 | 3.26 | 3.26 | 3.24 | 2220 2223 2216 |
| 1245.4 | 3.32 | 3.31 | 3.29 | 2268 2266 2261 |
| 1260.4 | 3.37 | 3.35 | 3.34 | 2315 2309 2304 |

Where some of the whole tensor's principal values are negative and others positive the crystal is hyperbolic, and guides light on cones. These are the ranges over which the number of negative values stays the same, leaving out those narrower than 3 cm⁻¹:

| From (cm⁻¹) | To (cm⁻¹) | Signs |
| --- | --- | --- |
| 138 | 152 | one principal value negative |
| 154 | 160 | one principal value negative |
| 163 | 170 | one principal value negative |
| 171 | 180 | one principal value negative |
| 182 | 192 | one principal value negative |
| 192 | 208 | two negative |
| 208 | 212 | one principal value negative |
| 215 | 224 | one principal value negative |
| 224 | 229 | two negative |
| 229 | 237 | one principal value negative |
| 237 | 243 | two negative |
| 244 | 264 | one principal value negative |
| 442 | 451 | one principal value negative |
| 846 | 852 | one principal value negative |
| 852 | 859 | two negative |
| 860 | 871 | two negative |
| 871 | 890 | one principal value negative |
| 893 | 897 | one principal value negative |
| 897 | 900 | two negative |
| 900 | 918 | one principal value negative |
| 918 | 926 | two negative |
| 926 | 951 | all three negative |
| 951 | 971 | two negative |
| 974 | 992 | two negative |
| 993 | 1015 | one principal value negative |

A flat face binds a surface polariton near where ε rises through −1, and a small sphere resonates where it rises through −2. Taking each axis as if it were isotropic, and leaving out crossings that lie within 1 cm⁻¹ of a mode with strength along that axis:

| Axis | ε = −1 (cm⁻¹) | ε = −2 (cm⁻¹) |
| --- | --- | --- |
| x | 107, 168, 175, 187, 203, 215, 231, 252, 365, 458, 885, 920, 969, 982 | 107, 167, 175, 187, 202, 215, 231, 249, 458, 882, 920, 964, 977 |
| y | 115, 150, 163, 174, 190, 199, 213, 230, 240, 365, 407, 848, 857, 873, 894, 911, 925, 956, 977 | 115, 149, 163, 173, 190, 197, 213, 229, 239, 407, 847, 857, 872, 894, 911, 924, 948, 976 |
| z | 56, 140, 155, 165, 171, 188, 211, 214, 233, 355, 448, 854, 861, 900, 978 | 55, 140, 155, 164, 171, 187, 209, 231, 447, 854, 861, 899, 967 |

With a break of under 0.5 cm⁻¹ taken as none, the widest band in which ε is under −1 is 925.7–969.4 cm⁻¹ along x, 925.7–955.8 cm⁻¹ along y and 925.7–973.0 cm⁻¹ along z. Such a band can end within 1 cm⁻¹ of a mode, and so at a crossing that the table leaves out.

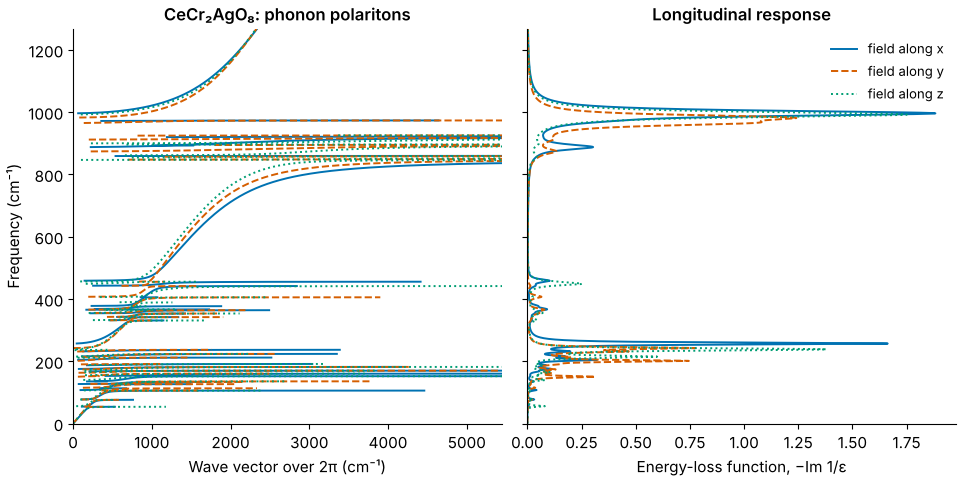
Left: the dispersion of light in polymorph S1 of CeCr2AgO8, without damping, for a field along each Cartesian axis. No wave travels where a curve is missing. Right: the energy-loss function with the assumed widths, which peaks at the longitudinal frequencies.

The widest ranges over which it is hyperbolic without a break, on a grid with steps of 0.21 cm⁻¹, are 182–264, 951–1015 and 134–180 cm⁻¹.
